# Inelastic neutron scattering: TiBe2Se3O10, polymorph S1

The nominal charges in TiBe2Se3O10 are Ti +4, Be +2, Se +4 and O -2.

The phonons here are calculated in the learned interatomic potential that was used for the structure search.

A neutron that creates a phonon loses that phonon's energy, so the scattering at each momentum transfer Q maps the spectrum. For one mode of angular frequency ω and eigenvector e, the strength is |Σ b·exp(−Q·U·Q/2)·(Q·e)/√m|²·(n + 1)·ħ/(2ω). Σ runs over the primitive cell's N atoms, b is the natural element's coherent scattering length in pymatgen's table, U the atom's mean square displacement, m its mass and n the mode's occupation. The dynamical matrix is taken at Q with the atoms' positions in its phases, so e already holds the phase factor through which the atoms interfere. S(Q, E) is the sum of the strengths in an energy bin, averaged over the directions of Q, and divided by N and by the bin's width. Modes under 0.1 THz are left out.

## Polymorph S1

The phonons are the learned potential's, from a supercell of 2880 atoms. In each of 40 shells of Q, 0.25 1/Å thick, 100 vectors were drawn at random. The table gives S(Q, E) in thousandths of fm² per meV and atom, averaged over ranges of Q in 1/Å. Empty rows are skipped. Below the optical modes the scattering comes from few of the vectors, and is the least sure. Warming fills the low modes, but its thermal factor also weakens every one-phonon line, so the warm spectrum can lie under the cold one at high energies.

| Energy (meV) | 20 K, Q 0 to 2 | 20 K, Q 2 to 4 | 20 K, Q 4 to 6 | 20 K, Q 6 to 8 | 20 K, Q 8 to 10 | 300 K, Q 2 to 10 |
| --- | --- | --- | --- | --- | --- | --- |
| 0.0 to 2.6 | 0.4 | 3.4 | 6.4 | 12.4 | 67.0 | 147.9 |
| 2.6 to 5.2 | 1.6 | 7.7 | 47.3 | 40.3 | 81.7 | 201.3 |
| 5.2 to 7.8 | 3.2 | 16.7 | 68.1 | 88.4 | 179.5 | 276.3 |
| 7.8 to 10.4 | 3.0 | 21.8 | 76.1 | 116.1 | 179.8 | 232.9 |
| 10.4 to 13.0 | 3.3 | 22.7 | 78.1 | 109.4 | 201.9 | 197.8 |
| 13.0 to 15.6 | 2.5 | 16.7 | 60.8 | 93.5 | 138.2 | 128.8 |
| 15.6 to 18.2 | 2.6 | 18.6 | 66.0 | 90.8 | 156.4 | 120.6 |
| 18.2 to 20.8 | 2.9 | 17.1 | 55.3 | 85.6 | 149.4 | 100.4 |
| 20.8 to 23.4 | 1.8 | 13.7 | 43.6 | 68.6 | 108.3 | 71.0 |
| 23.4 to 26.0 | 0.8 | 7.8 | 22.5 | 36.2 | 56.6 | 34.5 |
| 26.0 to 28.6 | 1.5 | 13.9 | 39.1 | 64.1 | 102.3 | 58.5 |
| 28.6 to 31.2 | 1.4 | 12.5 | 37.2 | 58.1 | 92.8 | 51.2 |
| 31.2 to 33.7 | 2.3 | 17.5 | 46.6 | 79.8 | 128.2 | 66.3 |
| 33.7 to 36.3 | 1.2 | 9.2 | 24.8 | 38.9 | 62.2 | 31.9 |
| 36.3 to 38.9 | 1.2 | 9.9 | 29.6 | 47.7 | 77.5 | 37.5 |
| 38.9 to 41.5 | 1.5 | 11.1 | 31.0 | 51.3 | 80.1 | 38.5 |
| 41.5 to 44.1 | 1.2 | 7.1 | 22.3 | 35.0 | 54.3 | 25.7 |
| 44.1 to 46.7 | 1.3 | 7.7 | 23.4 | 38.0 | 63.7 | 28.1 |
| 46.7 to 49.3 | 1.3 | 6.9 | 20.5 | 37.0 | 53.7 | 24.5 |
| 49.3 to 51.9 | 1.2 | 6.5 | 18.4 | 30.3 | 48.9 | 21.6 |
| 51.9 to 54.5 | 1.1 | 6.5 | 20.2 | 32.7 | 52.4 | 23.0 |
| 54.5 to 57.1 | 1.2 | 6.6 | 22.4 | 34.4 | 50.7 | 23.8 |
| 57.1 to 59.7 | 0.8 | 5.6 | 15.0 | 26.5 | 39.0 | 17.4 |
| 59.7 to 62.3 | 0.7 | 5.2 | 16.6 | 25.0 | 43.6 | 18.6 |
| 62.3 to 64.9 | 0.4 | 3.1 | 9.2 | 15.5 | 24.6 | 10.7 |
| 64.9 to 67.5 | 0.6 | 3.7 | 9.8 | 19.0 | 26.3 | 11.9 |
| 67.5 to 70.1 | 1.0 | 6.3 | 16.5 | 27.0 | 44.6 | 18.8 |
| 70.1 to 72.7 | 0.5 | 2.7 | 7.4 | 13.3 | 19.0 | 8.3 |
| 72.7 to 75.3 | 0.4 | 2.1 | 5.3 | 10.4 | 13.6 | 6.2 |
| 75.3 to 77.9 | 1.0 | 7.3 | 15.3 | 28.8 | 42.8 | 18.7 |
| 77.9 to 80.5 | 0.5 | 2.6 | 6.5 | 12.0 | 16.0 | 7.4 |
| 80.5 to 83.1 | 0.5 | 3.4 | 6.1 | 13.4 | 18.6 | 8.2 |
| 83.1 to 85.7 | 0.9 | 6.4 | 15.3 | 27.6 | 42.0 | 17.6 |
| 85.7 to 88.3 | 1.2 | 8.5 | 18.7 | 34.0 | 51.2 | 21.8 |
| 88.3 to 90.9 | 1.2 | 8.1 | 16.3 | 37.1 | 49.1 | 21.5 |
| 90.9 to 93.5 | 0.9 | 8.2 | 17.0 | 34.4 | 45.3 | 20.1 |
| 93.5 to 96.0 | 1.2 | 8.5 | 20.4 | 42.3 | 57.5 | 24.6 |
| 96.0 to 98.6 | 0.8 | 5.9 | 15.1 | 28.1 | 34.2 | 16.2 |
| 98.6 to 101.2 | 0.5 | 4.0 | 9.7 | 18.2 | 25.0 | 10.9 |
| 101.2 to 103.8 | 0.7 | 5.0 | 11.8 | 21.1 | 33.9 | 13.6 |
| 103.8 to 106.4 | 0.2 | 1.3 | 2.8 | 6.2 | 7.4 | 3.4 |
| 106.4 to 109.0 | 0.5 | 2.8 | 5.5 | 13.2 | 16.4 | 7.1 |
| 109.0 to 111.6 | 0.3 | 1.9 | 3.4 | 8.5 | 10.9 | 4.5 |
| 111.6 to 114.2 | 0.4 | 2.4 | 4.9 | 11.2 | 14.7 | 6.2 |
| 114.2 to 116.8 | 0.7 | 4.2 | 7.5 | 18.7 | 21.6 | 9.7 |
| 116.8 to 119.4 | 0.7 | 4.5 | 7.6 | 18.7 | 22.6 | 10.0 |
| 119.4 to 122.0 | 0.2 | 1.8 | 3.3 | 6.7 | 9.1 | 3.9 |
| 122.0 to 124.6 | 0.2 | 1.9 | 3.9 | 9.0 | 11.1 | 4.9 |
| 124.6 to 127.2 | 0.0 | 0.2 | 0.3 | 1.3 | 0.8 | 0.5 |
| 127.2 to 129.8 | 0.0 | 0.0 | 0.0 | 0.0 | 0.1 | 0.0 |

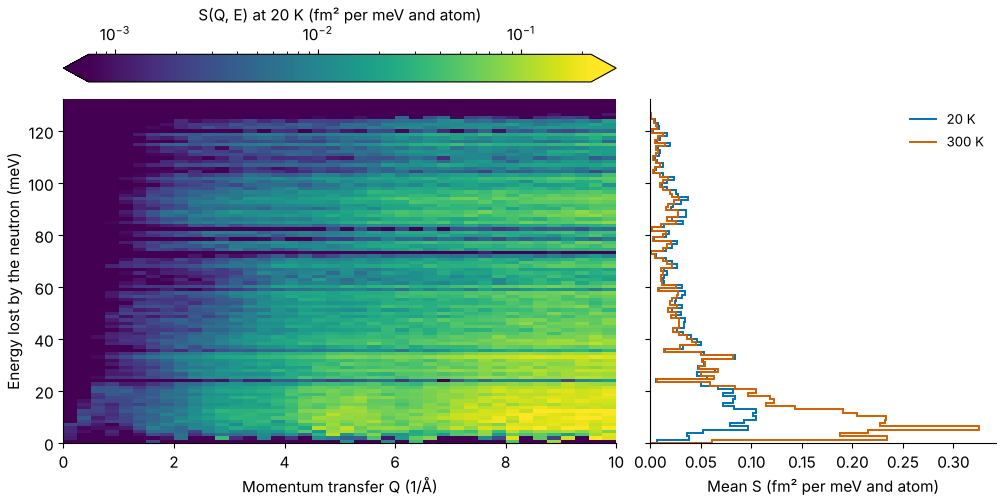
The coherent one-phonon scattering by a powder of S1 at 20 K (left, on a logarithmic scale), and its mean over Q from 2 to 10 1/Å at two temperatures (right). The speckle comes from sampling 100 vectors in each shell of Q.

These are the peaks of the mean spectrum at 20 K. A peak is a bin, 1.30 meV wide, that stands over three combined standard errors above the dip between it and any higher one. The search starts after the first bin that lies wholly above 0.1 THz, and at most the ten highest are listed.

| Energy (meV) | THz | S (fm² per meV and atom) | Standard error of S over ten batches of directions |
| --- | --- | --- | --- |
| 5.8 | 1.41 | 0.0971 | ±0.0046 |
| 12.3 | 2.98 | 0.1045 | ±0.0022 |
| 17.5 | 4.24 | 0.0837 | ±0.0018 |
| 20.1 | 4.86 | 0.0814 | ±0.0016 |
| 25.3 | 6.12 | 0.0562 | ±0.0014 |
| 27.9 | 6.75 | 0.0639 | ±0.0014 |
| 33.1 | 8.00 | 0.0840 | ±0.0014 |
| 38.3 | 9.26 | 0.0501 | ±0.0017 |
| 88.9 | 21.50 | 0.0351 | ±0.0012 |
| 94.1 | 22.75 | 0.0368 | ±0.0008 |

## Limits

The bars cover the sampling alone. Incoherent scattering, absorption, scattering by several phonons and the modes' widths are left out, as is which Q and E an instrument can reach. No separate long-range electric term is added to the phonons, so the splitting of longitudinal from transverse optical modes is missing at Γ and rough near it.
